# The electronic properties of each polymorph of Zr5Se4Xe12N24Cl12

The nominal charges in Zr5Se4Xe12N24Cl12 are Zr +4, Se +4, Xe +4, N -3 and Cl -1. A search with a learned interatomic potential found its low states, of which a few were chosen to stand for the rest. The states were relaxed in DFT (VASP 6.6.1, r²SCAN+rVV10, PAW, a cutoff of 600 eV, no spin-orbit coupling and no U), keeping their symmetry. They were picked by the potential's energies, as the lowest states of the close polymorphs and of some unlike ones, with samples of the orderings, so some low states are left out. The relaxations used a coarser k-mesh than the final energies and bands. A structure is given by its space group, its conventional cell in Å and degrees, and one atom of each site, with its Wyckoff position and fractional coordinates. Wave vectors and meshes refer to the primitive cell that was calculated, which isn't always the one printed. An atom's neighbours are those within 1.2 times the distance of its nearest, with each distance scaled by the two atoms' covalent radii, and any within the sum of those radii.

The states, with their space group (at a looser tolerance than in the listed structures), their energy in meV per atom above the lowest in DFT and in the learned potential, their volume in Å³/atom, and their r²SCAN+rVV10 gap in eV:
F1-1 (one ordering of polymorph F1), P1: 0.0, 0.0, 31.60, 2.18 (4.55 in the hybrid)
S5 (an ordered state), P1: +0.1, +0.1, 31.59, 2.18 (4.56 in the hybrid)
S6 (an ordered state), P1: +0.2, +0.2, 31.45, 2.18 (4.55 in the hybrid)
S4 (an ordered state), P1: +0.3, +0.1, 31.57, 2.14 (4.52 in the hybrid)
S3 (an ordered state), P1: +0.5, +0.1, 31.57, 2.17 (4.55 in the hybrid)
S2 (an ordered state), P1: +0.5, 0.0, 31.72, 2.17 (4.55 in the hybrid)
S8 (an ordered state), P1: +0.6, +0.4, 31.61, 2.19 (4.56 in the hybrid)
S7 (an ordered state), P1: +0.6, +0.3, 31.49, 2.18 (4.56 in the hybrid)
S11 (an ordered state), P1: +0.9, +0.4, 31.64, 2.18 (4.55 in the hybrid)
S17 (an ordered state), P1: +1.1, +0.6, 31.75, 2.17 (4.54 in the hybrid)
S37 (an ordered state), P1: +1.4, +0.9, 31.69, 2.15 (4.53 in the hybrid)
S41 (an ordered state), P1: +1.5, +1.0, 31.85, 2.17 (4.54 in the hybrid)
S45 (an ordered state), P1: +1.8, +1.1, 31.97, 2.19 (4.57 in the hybrid)
S190 (an ordered state), P1: +6.9, +5.9, 32.61, 2.07 (4.42 in the hybrid)
S680 (an ordered state), P1: +17.8, +14.4, 33.59, 2.48 (5.00 in the hybrid)
F1-SQS (a special quasirandom structure of polymorph F1), P1: +144.5, +144.1, 32.40, 0.83 (2.87 in the hybrid)
The hybrid's share of exact exchange is 1/ε∞. For S2, S37, S41, S680, S17, S190, S11, S45, S3, S4, S5, S6, S7 and S8 it was taken from another low structure's ε∞. Any other ordering takes its framework's.

The polymorphs in DFT, with the static energy of the lowest state calculated for each, in meV per atom above the lowest of all and then against the competing mixture:
F1: 0.0, +44.3
S5: +0.1, +44.4
S6: +0.2, +44.5
S4: +0.3, +44.6
S3: +0.5, +44.7
S2: +0.5, +44.7
S8: +0.6, +44.8
S7: +0.6, +44.8
S11: +0.9, +45.1
S17: +1.1, +45.4
S37: +1.4, +45.6
S41: +1.5, +45.7
S45: +1.8, +46.1
S190: +6.9, +51.2
S680: +17.8, +62.0
Of the potential's leading polymorphs, S39 and S69 have no DFT result.
In static DFT Zr5Se4Xe12N24Cl12 lies 44.3 meV/atom above Xe, ZrCl4, ZrNCl, ZrSe2Cl2 and N2, which are DFT's lowest mixture of the solids that the potential put in a mixture at any temperature. With the potential's free energies shifted by DFT, the lowest polymorph with DFT and its free energy above the products in meV per atom are F1 at +48.9 at 100 K, S41 at +115.0 at 300 K, S41 at +170.9 at 450 K, S190 at +226.7 at 600 K and S680 at +358.7 at 900 K. On that basis, at 100 K Zr5Se4Xe12N24Cl12 is unstable, and would split into Xe, ZrCl4, ZrNCl, ZrSe2Cl2 and N2 gas; at 300 and 450 K it is unstable, and would split into ZrCl4, ZrNCl, ZrSe3, N2 gas and Xe gas; at 600 K it is unstable, and would split into ZrNCl, ZrSe3, N2 gas, Xe gas and ZrCl4 gas; at 900 K it is unstable, and would split into ZrSe2, N2 gas, Xe gas and ZrCl4 gas.

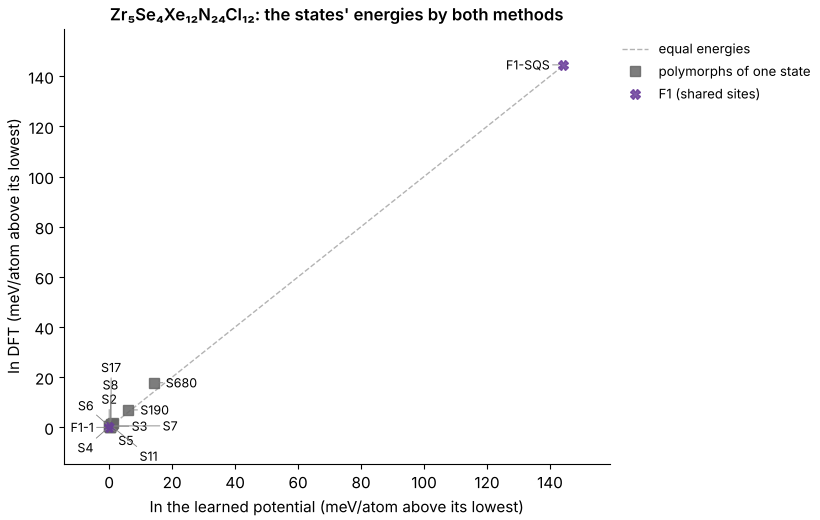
The static energies of the 16 states relaxed in r²SCAN+rVV10 against the learned potential's, by polymorph. Both put F1-1 lowest. After a common shift the two differ by 0.8 meV/atom, as a root mean square.

## Each polymorph's properties

The polymorphs' properties are for static structures, with no thermal expansion and no shift of the gap by vibrations.

Polymorph S5, which is taken as one ordered structure:
volume: 31.59 Å³/atom
r²SCAN+rVV10 gap: 2.179 eV
r²SCAN+rVV10 direct gap: 2.179 eV
gap in the hybrid: 4.557 eV
mean inverse hole mass: 0.10 per electron mass
mean inverse electron mass: 0.13 per electron mass

Polymorph S2, which is taken as one ordered structure:
volume: 31.72 Å³/atom
r²SCAN+rVV10 gap: 2.173 eV
r²SCAN+rVV10 direct gap: 2.173 eV
gap in the hybrid: 4.548 eV
mean inverse hole mass: 0.09 per electron mass
mean inverse electron mass: 0.14 per electron mass

Polymorph S8, which is taken as one ordered structure:
volume: 31.61 Å³/atom
r²SCAN+rVV10 gap: 2.187 eV
r²SCAN+rVV10 direct gap: 2.188 eV
gap in the hybrid: 4.565 eV
mean inverse hole mass: 0.11 per electron mass
mean inverse electron mass: 0.14 per electron mass

Polymorph S7, which is taken as one ordered structure:
volume: 31.49 Å³/atom
r²SCAN+rVV10 gap: 2.181 eV
r²SCAN+rVV10 direct gap: 2.181 eV
gap in the hybrid: 4.560 eV
mean inverse hole mass: 0.10 per electron mass
mean inverse electron mass: 0.14 per electron mass

Polymorph S11, which is taken as one ordered structure:
volume: 31.64 Å³/atom
r²SCAN+rVV10 gap: 2.176 eV
r²SCAN+rVV10 direct gap: 2.176 eV
gap in the hybrid: 4.553 eV
mean inverse hole mass: 0.10 per electron mass
mean inverse electron mass: 0.14 per electron mass

Polymorph S17, which is taken as one ordered structure:
volume: 31.75 Å³/atom
r²SCAN+rVV10 gap: 2.168 eV
r²SCAN+rVV10 direct gap: 2.168 eV
gap in the hybrid: 4.545 eV
mean inverse hole mass: 0.15 per electron mass
mean inverse electron mass: 0.15 per electron mass

Polymorph S37, which is taken as one ordered structure:
volume: 31.69 Å³/atom
r²SCAN+rVV10 gap: 2.152 eV
r²SCAN+rVV10 direct gap: 2.153 eV
gap in the hybrid: 4.528 eV
mean inverse hole mass: 0.08 per electron mass
mean inverse electron mass: 0.14 per electron mass

Polymorph S45, which is taken as one ordered structure:
volume: 31.97 Å³/atom
r²SCAN+rVV10 gap: 2.191 eV
r²SCAN+rVV10 direct gap: 2.191 eV
gap in the hybrid: 4.572 eV
mean inverse hole mass: 0.09 per electron mass
mean inverse electron mass: 0.14 per electron mass

Polymorph S190, which is taken as one ordered structure:
volume: 32.61 Å³/atom
r²SCAN+rVV10 gap: 2.073 eV
r²SCAN+rVV10 direct gap: 2.074 eV
gap in the hybrid: 4.423 eV
mean inverse hole mass: 0.23 per electron mass
mean inverse electron mass: 0.26 per electron mass

Polymorph S680, which is taken as one ordered structure:
volume: 33.59 Å³/atom
r²SCAN+rVV10 gap: 2.477 eV
r²SCAN+rVV10 direct gap: 2.479 eV
gap in the hybrid: 5.004 eV
mean inverse hole mass: 0.04 per electron mass
mean inverse electron mass: 0.01 per electron mass

The mean density of states of polymorph F1 at 300 K, per eV and atom, every 0.2 eV from -8 eV, with each ordering's valence top or Fermi level at 0:
0.00 0.00 0.01 0.39 0.94 0.37 0.04 0.00 0.01 0.29 0.39 0.01 0.00 0.16 0.48 1.43 1.41 0.38 0.13 0.26 0.41 0.86 0.88 0.61 0.51 0.47 0.67 0.39 0.68 0.93 1.20 1.09 1.26 1.61 1.83 1.28 0.58 0.32 0.02 0.27 0.23 0.01 0.00 0.00 0.00 0.00 0.00 0.00 0.00 0.00 0.02 0.13 0.05 0.14 0.09 0.18 0.37 0.27 0.57 0.69 0.14 0.21 0.34 0.13 0.14 0.62 1.20 1.36 1.11 0.55 0.12 0.11 0.06 0.01 0.02 0.07 0.09 0.09 0.13 0.35 0.56

The mean density of states of polymorph F1 at 900 K, per eV and atom, every 0.2 eV from -8 eV, with each ordering's valence top or Fermi level at 0:
0.00 0.00 0.01 0.39 0.94 0.37 0.04 0.00 0.01 0.29 0.39 0.01 0.00 0.16 0.48 1.43 1.41 0.38 0.13 0.26 0.41 0.86 0.88 0.61 0.51 0.47 0.67 0.39 0.68 0.93 1.20 1.09 1.26 1.61 1.83 1.28 0.58 0.32 0.02 0.27 0.23 0.01 0.00 0.00 0.00 0.00 0.00 0.00 0.00 0.00 0.02 0.13 0.05 0.14 0.09 0.18 0.37 0.27 0.57 0.69 0.14 0.21 0.34 0.13 0.14 0.62 1.20 1.36 1.11 0.55 0.12 0.11 0.06 0.01 0.02 0.07 0.09 0.09 0.13 0.35 0.56

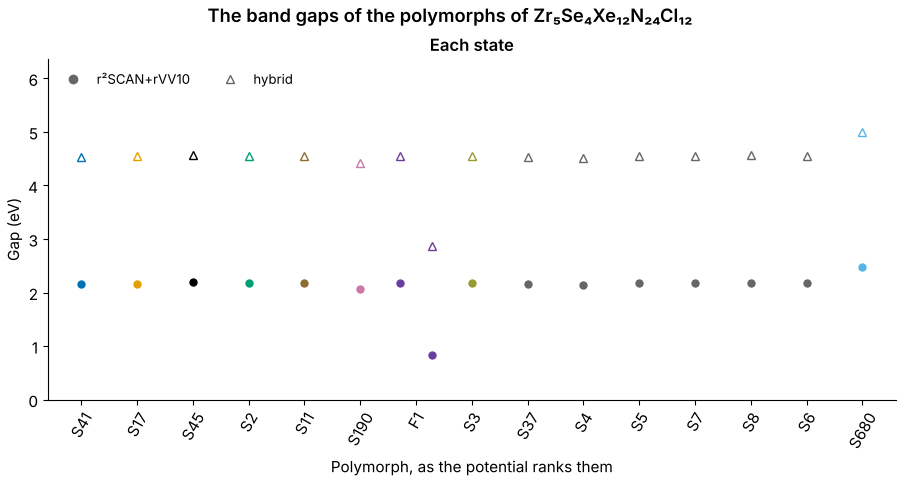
The gaps of each polymorph's states that have DFT, with the hybrid's as triangles; in r²SCAN+rVV10 S41 has 2.17 eV.

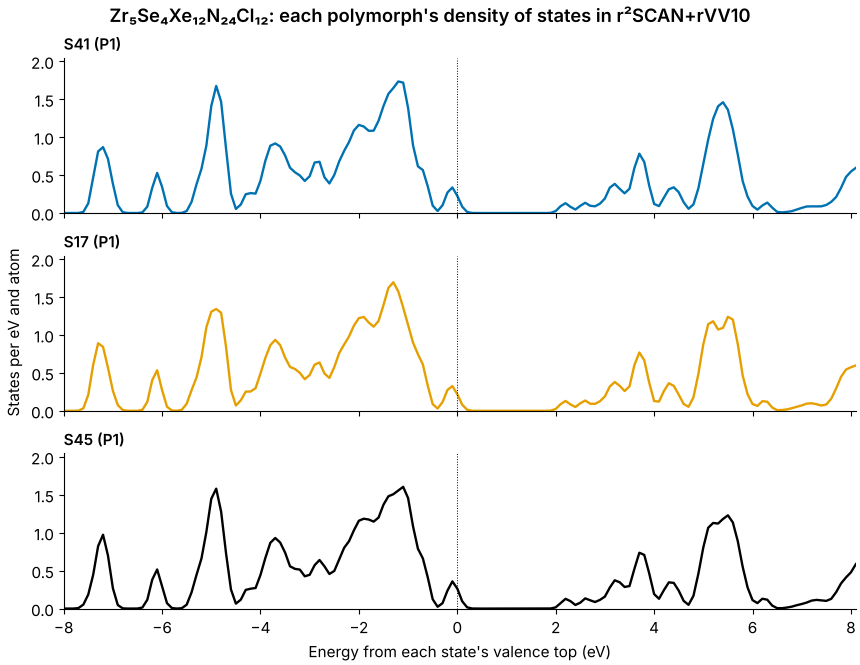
The density of states of S41, S17 and S45, the lowest 3 polymorphs in the potential at 300 K that have DFT. Each state's valence top is put at 0, and each is smeared by 0.1 eV.
